# The vibrations of VBSO3

The nominal charges in VBSO3 are V +5, B +3, S -2 and O -2. These are the harmonic vibrations of its low states, in a learned interatomic potential.

## S1, at 0.0 meV/atom

Harmonic phonons, in a supercell of 72 atoms: the mean frequency is 14.99 THz and the highest 42.62 THz.
At Γ, in THz: 0.00 0.00 0.00 3.00 3.01 3.51 3.61 3.68 4.37 4.49 4.64 4.84 5.01 5.33 5.55 5.85 5.93 6.37 6.71 6.83 7.38 7.63 7.82 8.02 8.10 8.59 8.72 9.03 9.13 9.93 10.13 10.19 10.39 10.54 10.93 10.95 11.31 11.63 12.86 12.87 13.37 13.40 13.77 13.99 15.13 15.20 15.30 15.30 17.20 17.50 17.80 17.82 19.64 19.73 20.78 20.87 21.51 21.86 25.38 25.88 26.88 26.95 29.33 29.44 36.14 36.38 36.84 37.10 40.96 41.26 41.43 41.69
At the few wave vectors tested for instability, no mode lies below 0.3i THz.
The zero-point energy is 93.0 meV/atom. The vibrational free energy is 71.0 meV/atom at 300 K and -106.6 at 900 K, with entropies of 1.92 and 4.61 k per atom.

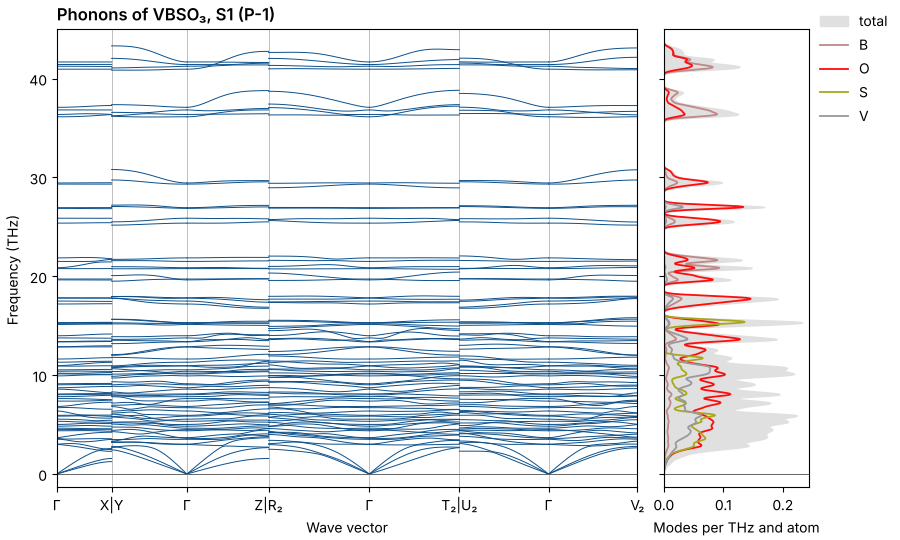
The phonon dispersion of S1, the lowest state, and its density of states by element, from finite displacements in a supercell of 768 atoms in the learned potential, with no splitting of longitudinal and transverse optical modes at Γ. No branch is imaginary. The top tenth of the frequency range, which ends near 43.3 THz, is 58% B and 42% O by kinetic energy, and the lowest 15% of the modes are 39% O, 35% S and 21% V.

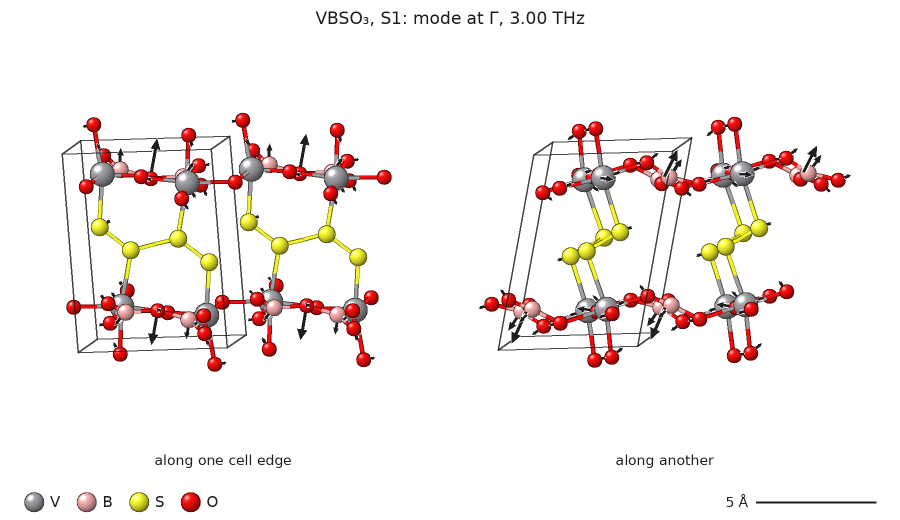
The lowest optical mode at Γ, in S1: 3.00 THz (100 cm⁻¹). By kinetic energy it is 65% O, 20% V and 10% B. The arrows give the atoms' displacements, much enlarged and seen along two edges of the cell. Those under 15% of the largest are left out.

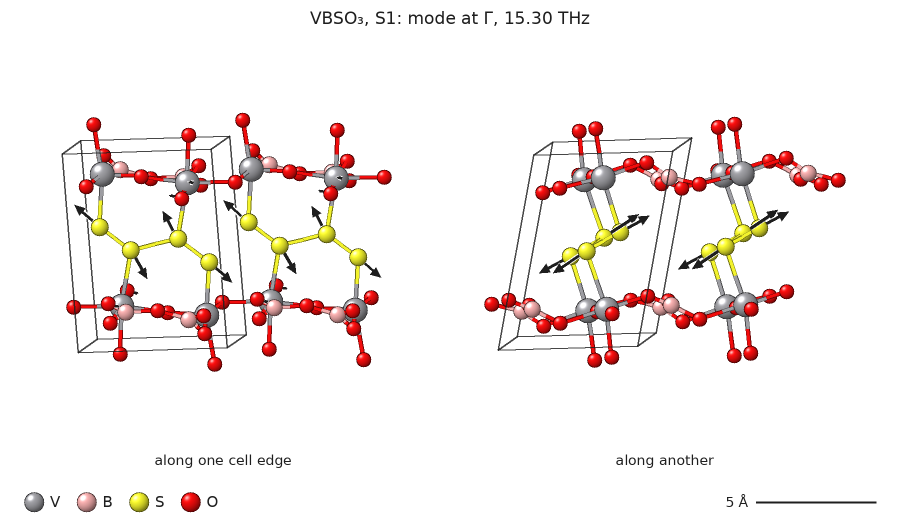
The mode at Γ in which S carries most of the motion, in S1: 15.30 THz (510 cm⁻¹). By kinetic energy it is 97% S. The arrows give the atoms' displacements, much enlarged and seen along two edges of the cell. Those under 15% of the largest are left out.

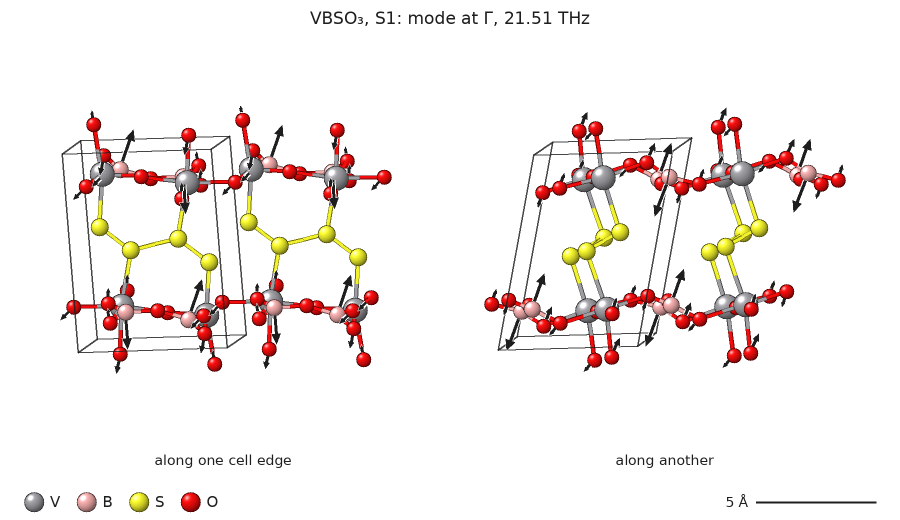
The mode at Γ in which B carries most of the motion, in S1: 21.51 THz (717 cm⁻¹). By kinetic energy it is 73% B and 26% O. The arrows give the atoms' displacements, much enlarged and seen along two edges of the cell. Those under 15% of the largest are left out.

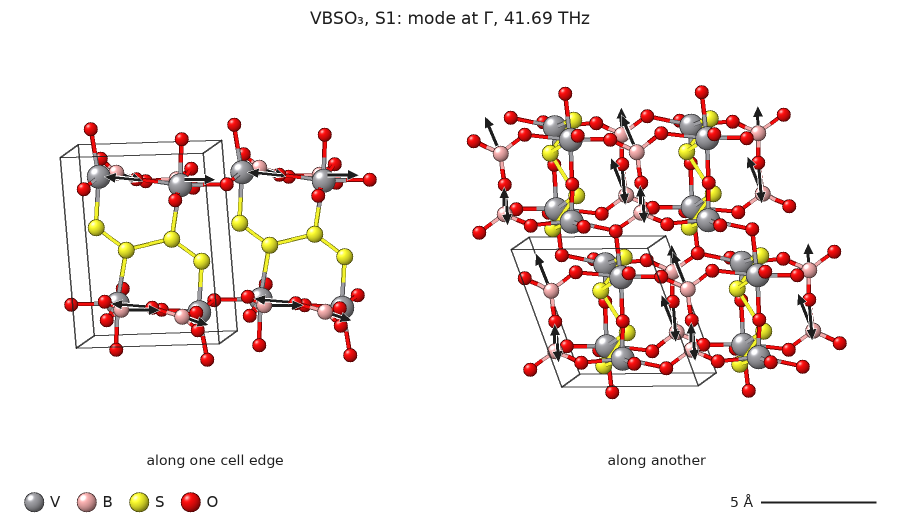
The highest mode at Γ, in S1: 41.69 THz (1391 cm⁻¹). By kinetic energy it is 55% O and 44% B. The arrows give the atoms' displacements, much enlarged and seen along two edges of the cell. Those under 15% of the largest are left out.

## S2, at +0.2 meV/atom

Harmonic phonons, in a supercell of 72 atoms: the mean frequency is 14.96 THz and the highest 41.96 THz.
At Γ, in THz: 0.00 0.00 0.00 1.89 2.93 3.27 3.37 3.58 3.78 4.21 4.22 4.52 4.92 4.97 5.52 6.04 6.13 6.83 6.98 7.16 7.26 7.59 7.77 8.02 8.18 8.22 8.54 8.90 9.31 9.36 9.68 9.85 10.10 10.16 10.83 11.10 11.31 11.59 12.57 12.72 12.99 13.33 13.90 14.11 15.04 15.25 16.99 17.36 17.44 17.61 17.70 18.40 19.55 19.66 20.86 21.16 21.66 22.14 25.34 25.96 26.97 27.00 29.30 29.33 35.86 36.38 36.69 37.38 40.60 40.72 41.09 41.23
At the few wave vectors tested for instability, no mode lies below 0.3i THz.
The zero-point energy is 92.8 meV/atom. The vibrational free energy is 70.3 meV/atom at 300 K and -108.8 at 900 K, with entropies of 1.95 and 4.64 k per atom.

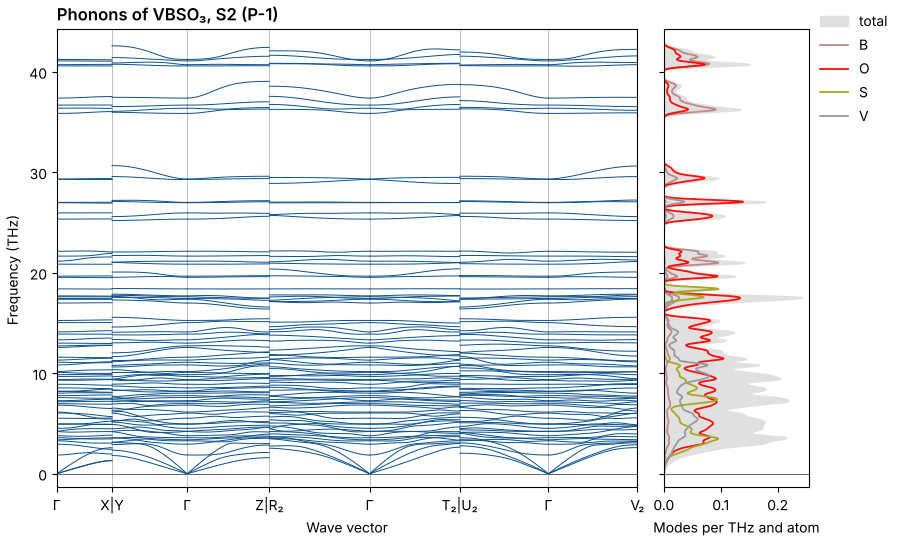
The phonon dispersion of S2, at +0.2 meV/atom, and its density of states by element, from finite displacements in a supercell of 768 atoms in the learned potential, with no splitting of longitudinal and transverse optical modes at Γ. No branch is imaginary by more than 0.1i THz. The top tenth of the frequency range, which ends near 42.6 THz, is 60% B and 40% O by kinetic energy, and the lowest 15% of the modes are 38% O, 38% S and 19% V.

## S3, at +2.6 meV/atom

Harmonic phonons, in a supercell of 96 atoms: the mean frequency is 14.94 THz and the highest 43.03 THz.
At the few wave vectors tested for instability, no mode lies below 0.3i THz.
The zero-point energy is 92.7 meV/atom. The vibrational free energy is 70.3 meV/atom at 300 K and -108.6 at 900 K, with entropies of 1.95 and 4.63 k per atom.

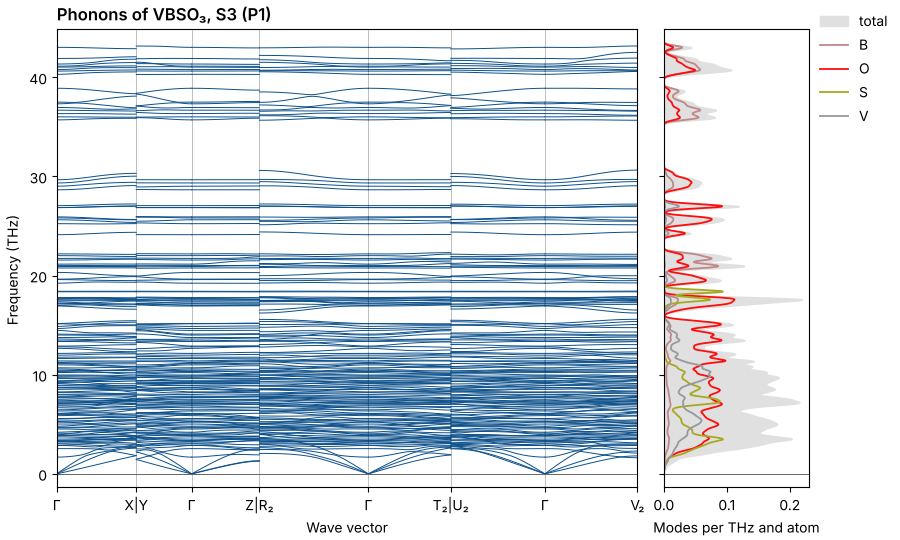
The phonon dispersion of S3, at +2.6 meV/atom, and its density of states by element, from finite displacements in a supercell of 768 atoms in the learned potential, with no splitting of longitudinal and transverse optical modes at Γ. No branch is imaginary by more than 0.1i THz. The top tenth of the frequency range, which ends near 43.2 THz, is 59% B and 41% O by kinetic energy, and the lowest 15% of the modes are 38% S, 38% O and 19% V.
